# Thermoelectric transport: TaVCu18As3PO24, polymorph F2

The bands are VASP's, in r²SCAN, with a Hubbard U where the polymorph has one.

The nominal charges in TaVCu18As3PO24 are Ta +5, V +5, Cu +1, As +5, P +5 and O -2.

## Thermoelectric transport in TaVCu18As3PO24 (F2)

The values are those of one ordering, F2-12, which stands for 91% of the polymorph at 300 K. The other orderings are left out, and so is the scattering by disorder. The bands, and any rates of scattering, are those of the calculation of the carriers.

### From the bands alone

The Seebeck coefficient S is the mean entropy that a carrier takes with it, over its charge. It depends on how the time between collisions changes with energy, and not on its size, so with few carriers, all of one kind, the bands nearly settle it. Rigid bands are filled to each doping. Two simple models show how much it hangs on the scattering: one time for all carriers, and a rate in proportion to the density of states, as sound waves give. σ/τ is the conductivity for each second of that one time. A mean S is tr(σS)/tr σ, in which each direction counts by its conductivity, so off-diagonal terms can put it outside the three entries shown. The second model's rate can turn the sign of S, which is that model's doing and no prediction. Where heat excites about as many carriers as the doping gives, electrons and holes cancel in S, which then hangs on the gap and on the ratio of their times.

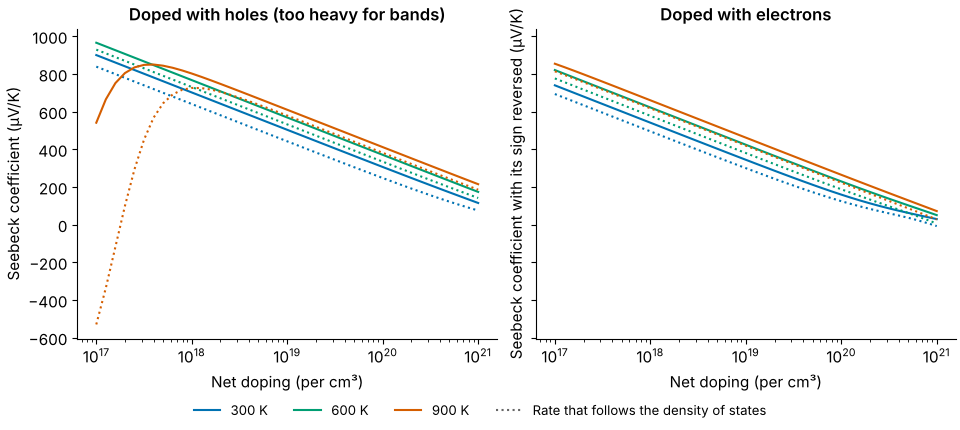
The Seebeck coefficient of TaVCu18As3PO24 (F2) from its bands alone, for grains side by side. Solid lines give every carrier the same time between collisions, and dotted ones a rate of scattering in proportion to the density of states. Where the carriers are too heavy for bands, the values are only formal.

With holes, which are too heavy for band transport, so that these are formal values, BoltzTraP2's sums give the following, with S in μV/K:

| T (K) | Net doping per cm³ | Fermi level into the band (eV) | S xx | S yy | S zz | Mean S | Mean S in the second model | σ/τ (S/(m s)) |
| --- | --- | --- | --- | --- | --- | --- | --- | --- |
| 300 | 10¹⁷ | −0.219 | +899 | +909 | +896 | +900 | +839 | 3.65×10¹⁴ |
| 300 | 3×10¹⁷ | −0.190 | +805 | +815 | +801 | +805 | +744 | 1.10×10¹⁵ |
| 300 | 10¹⁸ | −0.159 | +701 | +711 | +697 | +702 | +640 | 3.65×10¹⁵ |
| 300 | 3×10¹⁸ | −0.131 | +606 | +617 | +602 | +607 | +546 | 1.09×10¹⁶ |
| 300 | 10¹⁹ | −0.100 | +502 | +513 | +499 | +503 | +442 | 3.64×10¹⁶ |
| 300 | 3×10¹⁹ | −0.071 | +408 | +419 | +404 | +409 | +348 | 1.08×10¹⁷ |
| 300 | 10²⁰ | −0.039 | +305 | +319 | +301 | +306 | +247 | 3.52×10¹⁷ |
| 300 | 3×10²⁰ | −0.008 | +211 | +234 | +206 | +214 | +160 | 9.84×10¹⁷ |
| 300 | 10²¹ | +0.032 | +109 | +152 | +103 | +115 | +75 | 2.63×10¹⁸ |
| 600 | 10¹⁷ | −0.499 | +963 | +991 | +959 | +966 | +929 | 1.87×10¹⁴ |
| 600 | 3×10¹⁷ | −0.442 | +869 | +896 | +865 | +871 | +834 | 5.60×10¹⁴ |
| 600 | 10¹⁸ | −0.380 | +765 | +792 | +761 | +767 | +731 | 1.87×10¹⁵ |
| 600 | 3×10¹⁸ | −0.323 | +670 | +698 | +666 | +673 | +636 | 5.60×10¹⁵ |
| 600 | 10¹⁹ | −0.261 | +566 | +594 | +563 | +569 | +532 | 1.86×10¹⁶ |
| 600 | 3×10¹⁹ | −0.204 | +472 | +499 | +468 | +474 | +438 | 5.57×10¹⁶ |
| 600 | 10²⁰ | −0.141 | +368 | +396 | +364 | +371 | +334 | 1.83×10¹⁷ |
| 600 | 3×10²⁰ | −0.082 | +274 | +302 | +270 | +276 | +241 | 5.30×10¹⁷ |
| 600 | 10²¹ | −0.013 | +171 | +201 | +167 | +174 | +141 | 1.56×10¹⁸ |
| 900 | 10¹⁷ | −0.795 | +578 | +539 | +526 | +541 | −530 | 1.57×10¹⁴ |
| 900 | 3×10¹⁷ | −0.711 | +852 | +863 | +839 | +846 | +419 | 3.77×10¹⁴ |
| 900 | 10¹⁸ | −0.618 | +802 | +823 | +796 | +802 | +726 | 1.22×10¹⁵ |
| 900 | 3×10¹⁸ | −0.533 | +713 | +734 | +707 | +713 | +677 | 3.65×10¹⁵ |
| 900 | 10¹⁹ | −0.440 | +609 | +631 | +604 | +610 | +579 | 1.22×10¹⁶ |
| 900 | 3×10¹⁹ | −0.354 | +515 | +536 | +509 | +515 | +485 | 3.64×10¹⁶ |
| 900 | 10²⁰ | −0.260 | +411 | +432 | +406 | +412 | +381 | 1.20×10¹⁷ |
| 900 | 3×10²⁰ | −0.173 | +317 | +338 | +311 | +317 | +287 | 3.52×10¹⁷ |
| 900 | 10²¹ | −0.073 | +214 | +235 | +209 | +215 | +185 | 1.08×10¹⁸ |

With four different tenths of the k-points left out of the fit, the mean S at 300 K and 10¹⁹ holes per cm³ is +504.7, +502.5, +503.2 and +503.1.

With electrons, BoltzTraP2's sums give the following, with S in μV/K:

| T (K) | Net doping per cm³ | Fermi level into the band (eV) | S xx | S yy | S zz | Mean S | Mean S in the second model | σ/τ (S/(m s)) |
| --- | --- | --- | --- | --- | --- | --- | --- | --- |
| 300 | 10¹⁷ | −0.158 | −741 | −745 | −736 | −740 | −693 | 2.11×10¹⁵ |
| 300 | 3×10¹⁷ | −0.129 | −646 | −650 | −641 | −645 | −599 | 6.32×10¹⁵ |
| 300 | 10¹⁸ | −0.098 | −543 | −547 | −538 | −541 | −495 | 2.11×10¹⁶ |
| 300 | 3×10¹⁸ | −0.069 | −448 | −452 | −444 | −447 | −401 | 6.32×10¹⁶ |
| 300 | 10¹⁹ | −0.037 | −346 | −350 | −341 | −344 | −300 | 2.11×10¹⁷ |
| 300 | 3×10¹⁹ | −0.004 | −254 | −258 | −250 | −253 | −211 | 6.33×10¹⁷ |
| 300 | 10²⁰ | +0.041 | −160 | −163 | −157 | −159 | −124 | 2.11×10¹⁸ |
| 300 | 3×10²⁰ | +0.107 | −91 | −89 | −89 | −89 | −62 | 6.30×10¹⁸ |
| 300 | 10²¹ | +0.241 | −32 | −13 | −37 | −29 | +8 | 1.80×10¹⁹ |
| 600 | 10¹⁷ | −0.370 | −823 | −818 | −821 | −821 | −776 | 2.03×10¹⁵ |
| 600 | 3×10¹⁷ | −0.313 | −728 | −724 | −727 | −726 | −681 | 6.08×10¹⁵ |
| 600 | 10¹⁸ | −0.250 | −624 | −620 | −623 | −622 | −578 | 2.03×10¹⁶ |
| 600 | 3×10¹⁸ | −0.193 | −530 | −525 | −528 | −528 | −483 | 6.08×10¹⁶ |
| 600 | 10¹⁹ | −0.130 | −426 | −422 | −425 | −424 | −380 | 2.02×10¹⁷ |
| 600 | 3×10¹⁹ | −0.070 | −333 | −328 | −332 | −330 | −287 | 6.06×10¹⁷ |
| 600 | 10²⁰ | +0.002 | −232 | −225 | −231 | −230 | −188 | 2.00×10¹⁸ |
| 600 | 3×10²⁰ | +0.085 | −144 | −134 | −146 | −142 | −102 | 5.79×10¹⁸ |
| 600 | 10²¹ | +0.222 | −51 | −32 | −59 | −50 | −6 | 1.52×10¹⁹ |
| 900 | 10¹⁷ | −0.604 | −856 | −847 | −858 | −854 | −814 | 1.79×10¹⁵ |
| 900 | 3×10¹⁷ | −0.520 | −765 | −756 | −767 | −763 | −721 | 5.27×10¹⁵ |
| 900 | 10¹⁸ | −0.427 | −662 | −652 | −664 | −660 | −617 | 1.75×10¹⁶ |
| 900 | 3×10¹⁸ | −0.342 | −567 | −558 | −569 | −566 | −523 | 5.26×10¹⁶ |
| 900 | 10¹⁹ | −0.247 | −464 | −454 | −466 | −462 | −419 | 1.75×10¹⁷ |
| 900 | 3×10¹⁹ | −0.160 | −369 | −359 | −371 | −367 | −325 | 5.22×10¹⁷ |
| 900 | 10²⁰ | −0.060 | −266 | −256 | −269 | −265 | −222 | 1.71×10¹⁸ |
| 900 | 3×10²⁰ | +0.045 | −173 | −161 | −177 | −172 | −130 | 4.81×10¹⁸ |
| 900 | 10²¹ | +0.193 | −72 | −58 | −79 | −72 | −28 | 1.22×10¹⁹ |

With four different tenths of the k-points left out of the fit, the mean S at 300 K and 10¹⁹ electrons per cm³ is −344.2, −344.7, −344.8 and −344.3.

### Limits

The error bar on a Seebeck coefficient from the bands alone is its largest change when a tenth of the k-points is left out of the fit. That covers the sampling alone, and not the functional or the model. No power factor is given for holes. The holes' conductivity mass is over 3 electron masses, so they would go only about an atomic spacing between collisions, and band transport doesn't describe them. No power factor is given for electrons. It would need the static permittivity and the elastic constants of this cell from DFT. The holes are so heavy that they may hop, and the Seebeck coefficient of a band then doesn't apply. The bands are taken as rigid, and as they are at 0 K. Whether the crystal can be doped so far, or survives these temperatures, isn't decided here.
